# Inelastic neutron scattering: CaAlSClO, polymorph S2

The nominal charges in CaAlSClO are Ca +2, Al +3, S -2, Cl -1 and O -2.

The phonons here are calculated in the learned interatomic potential that was used for the structure search.

A neutron that creates a phonon loses that phonon's energy, so the scattering at each momentum transfer Q maps the spectrum. For one mode of angular frequency ω and eigenvector e, the strength is |Σ b·exp(−Q·U·Q/2)·(Q·e)/√m|²·(n + 1)·ħ/(2ω). Σ runs over the primitive cell's N atoms, b is the natural element's coherent scattering length in pymatgen's table, U the atom's mean square displacement, m its mass and n the mode's occupation. The dynamical matrix is taken at Q with the atoms' positions in its phases, so e already holds the phase factor through which the atoms interfere. S(Q, E) is the sum of the strengths in an energy bin, averaged over the directions of Q, and divided by N and by the bin's width. Modes under 0.1 THz are left out.

## Polymorph S2

The phonons are the learned potential's, from a supercell of 2160 atoms. In each of 40 shells of Q, 0.25 1/Å thick, 100 vectors were drawn at random. The table gives S(Q, E) in thousandths of fm² per meV and atom, averaged over ranges of Q in 1/Å. Empty rows are skipped. Below the optical modes the scattering comes from few of the vectors, and is the least sure. Warming fills the low modes, but its thermal factor also weakens every one-phonon line, so the warm spectrum can lie under the cold one at high energies.

| Energy (meV) | 20 K, Q 0 to 2 | 20 K, Q 2 to 4 | 20 K, Q 4 to 6 | 20 K, Q 6 to 8 | 20 K, Q 8 to 10 | 300 K, Q 2 to 10 |
| --- | --- | --- | --- | --- | --- | --- |
| 0.0 to 2.6 | 0.3 | 4.9 | 15.3 | 19.8 | 39.9 | 101.7 |
| 2.6 to 5.2 | 2.7 | 24.5 | 65.8 | 109.3 | 156.5 | 250.2 |
| 5.2 to 7.9 | 6.2 | 57.3 | 136.1 | 246.6 | 349.1 | 346.3 |
| 7.9 to 10.5 | 6.2 | 56.8 | 142.1 | 245.4 | 358.4 | 288.7 |
| 10.5 to 13.1 | 4.8 | 46.9 | 116.1 | 207.7 | 291.3 | 214.7 |
| 13.1 to 15.7 | 4.1 | 36.2 | 93.7 | 160.2 | 229.7 | 147.8 |
| 15.7 to 18.3 | 4.2 | 34.5 | 93.2 | 157.1 | 225.8 | 133.8 |
| 18.3 to 21.0 | 3.3 | 24.4 | 62.8 | 115.3 | 162.1 | 89.0 |
| 21.0 to 23.6 | 3.1 | 20.6 | 56.1 | 101.0 | 143.9 | 73.3 |
| 23.6 to 26.2 | 2.5 | 16.3 | 43.5 | 78.3 | 114.7 | 56.1 |
| 26.2 to 28.8 | 2.2 | 14.1 | 38.5 | 67.1 | 98.4 | 47.9 |
| 28.8 to 31.4 | 2.6 | 14.4 | 39.3 | 71.6 | 107.1 | 48.6 |
| 31.4 to 34.1 | 2.3 | 11.7 | 30.6 | 59.3 | 86.7 | 38.3 |
| 34.1 to 36.7 | 1.3 | 7.5 | 19.8 | 37.3 | 54.2 | 25.5 |
| 36.7 to 39.3 | 0.8 | 5.2 | 12.8 | 23.0 | 32.1 | 16.5 |
| 39.3 to 41.9 | 0.7 | 5.0 | 12.3 | 23.0 | 33.2 | 16.5 |
| 41.9 to 44.5 | 0.5 | 3.6 | 9.7 | 18.7 | 26.9 | 13.2 |
| 44.5 to 47.2 | 0.4 | 2.8 | 6.6 | 13.0 | 20.5 | 9.5 |
| 47.2 to 49.8 | 0.3 | 2.2 | 5.6 | 10.8 | 14.7 | 7.3 |
| 49.8 to 52.4 | 0.3 | 1.8 | 4.3 | 7.5 | 11.5 | 5.4 |
| 52.4 to 55.0 | 0.1 | 0.8 | 2.0 | 3.9 | 5.3 | 2.6 |
| 55.0 to 57.7 | 0.1 | 0.6 | 1.8 | 3.3 | 4.1 | 2.1 |
| 57.7 to 60.3 | 0.1 | 0.8 | 2.1 | 3.7 | 5.0 | 2.5 |
| 60.3 to 62.9 | 0.1 | 1.0 | 2.5 | 4.3 | 6.4 | 3.0 |
| 62.9 to 65.5 | 0.1 | 0.7 | 1.7 | 3.1 | 4.7 | 2.1 |
| 65.5 to 68.1 | 0.1 | 0.5 | 1.4 | 2.5 | 3.8 | 1.7 |
| 68.1 to 70.8 | 0.3 | 1.5 | 4.1 | 7.3 | 11.2 | 4.9 |
| 70.8 to 73.4 | 0.2 | 0.9 | 2.4 | 4.1 | 6.1 | 2.7 |
| 73.4 to 76.0 | 0.1 | 0.6 | 1.6 | 2.9 | 4.2 | 1.8 |
| 76.0 to 78.6 | 0.0 | 0.0 | 0.0 | 0.0 | 0.1 | 0.0 |
| 78.6 to 81.2 | 0.1 | 1.1 | 2.9 | 5.1 | 8.0 | 3.6 |
| 81.2 to 83.9 | 0.2 | 2.4 | 6.1 | 10.6 | 17.1 | 7.4 |
| 83.9 to 86.5 | 0.4 | 3.9 | 9.5 | 17.1 | 27.8 | 11.9 |
| 86.5 to 89.1 | 0.3 | 1.8 | 4.7 | 8.1 | 12.4 | 5.5 |
| 89.1 to 91.7 | 0.6 | 2.6 | 6.4 | 11.1 | 17.5 | 7.6 |
| 91.7 to 94.3 | 0.6 | 2.4 | 5.9 | 9.9 | 16.6 | 7.0 |
| 94.3 to 97.0 | 0.5 | 2.3 | 5.7 | 10.6 | 16.3 | 7.0 |
| 97.0 to 99.6 | 0.3 | 2.0 | 4.7 | 8.7 | 14.6 | 6.0 |
| 99.6 to 102.2 | 0.1 | 0.5 | 1.0 | 1.8 | 2.9 | 1.2 |
| 102.2 to 104.8 | 0.0 | 0.0 | 0.1 | 0.1 | 0.2 | 0.1 |

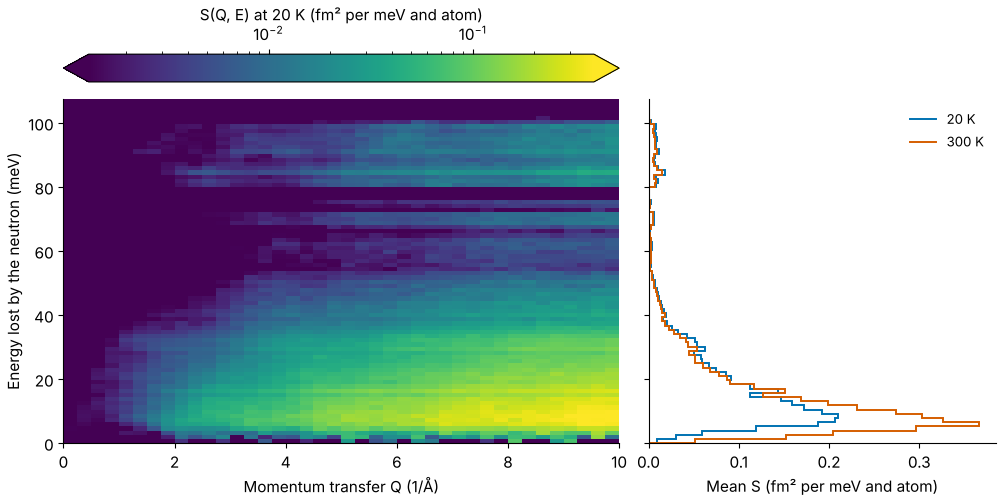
The coherent one-phonon scattering by a powder of S2 at 20 K (left, on a logarithmic scale), and its mean over Q from 2 to 10 1/Å at two temperatures (right). The speckle comes from sampling 100 vectors in each shell of Q.

These are the peaks of the mean spectrum at 20 K. A peak is a bin, 1.31 meV wide, that stands over three combined standard errors above the dip between it and any higher one. The search starts after the first bin that lies wholly above 0.1 THz, and at most the ten highest are listed.

| Energy (meV) | THz | S (fm² per meV and atom) | Standard error of S over ten batches of directions |
| --- | --- | --- | --- |
| 8.5 | 2.06 | 0.2094 | ±0.0024 |
| 16.4 | 3.96 | 0.1430 | ±0.0022 |
| 29.5 | 7.13 | 0.0624 | ±0.0005 |
| 40.0 | 9.66 | 0.0199 | ±0.0004 |
| 62.2 | 15.05 | 0.0037 | ±0.0001 |
| 68.8 | 16.63 | 0.0064 | ±0.0001 |
| 81.9 | 19.80 | 0.0101 | ±0.0002 |
| 84.5 | 20.43 | 0.0182 | ±0.0002 |
| 91.1 | 22.02 | 0.0114 | ±0.0003 |
| 98.9 | 23.92 | 0.0083 | ±0.0001 |

## Limits

As a test, six supercells were drawn from the harmonic phonons' own distribution of displacements, with zero-point motion. This is the rms force that the harmonic constants miss in them, as a share of the whole, at the first of 100, 300 and 600 K where it passes 40%. The test's supercell is smaller than the phonons', and has harmonic constants of its own. A large share need not shift an element's mean frequency much.

| T (K) | All atoms of S2 | O | Al | S | Cl | Ca |
| --- | --- | --- | --- | --- | --- | --- |
| 600 | 30% | 24% | 27% | 29% | 44% | 41% |

The bars cover the sampling alone. Incoherent scattering, absorption, scattering by several phonons and the modes' widths are left out, as is which Q and E an instrument can reach. For Cl in S2 44% of the rms force isn't harmonic at 600 K, so that element's motion is rough from there. No separate long-range electric term is added to the phonons, so the splitting of longitudinal from transverse optical modes is missing at Γ and rough near it.
